# Absorption with the atoms in motion: Mg5Zn4O2F14, polymorph F1

The nominal charges in Mg5Zn4O2F14 are Mg +2, Zn +2, O -2 and F -1.

## Absorption with the atoms in motion, of Mg5Zn4O2F14 in polymorph F1

Structure: F1-1 (Cm), 25 atoms, which stands for 99% of the polymorph's weight at 300 K; these results are for that ordering alone

Displacing a supercell's atoms lets light drive transitions that the static crystal forbids, by momentum or by symmetry, and it shifts and smears the allowed ones. So the independent-particle spectrum of the main supercell of 150 atoms, from the calculation of the gap against temperature, is compared at rest and as displaced for 300 K. Each is VASP's, in r²SCAN+rVV10 at the held density, on a 3×3×2 mesh of 9 distinct wave vectors, with Gaussians of 0.1 eV. It is used up to 6.55 eV, within which the empty bands cover every transition. The density comes from one wave vector and the mesh need not have the crystal's symmetry, so directions that should be alike can differ a little.

### At rest

The least gap on the mesh is 2.5455 eV. VASP printed these diagonal components:

```
  frequency dependent IMAGINARY DIELECTRIC FUNCTION (independent particle, no local field effects) density-density
     E(ev)      X         Y         Z
    2.000000    0.000000    0.000000    0.000000
    2.100000    0.000000    0.000000    0.000000
    2.200000    0.000000    0.000005    0.000000
    2.300000    0.000000    0.001749    0.000000
    2.400000    0.000000    0.086647    0.000000
    2.500000    0.000000    0.582915    0.000000
    2.600000    0.000000    0.532492    0.000000
    2.700000    0.000000    0.066051    0.000000
    2.800000    0.000000    0.001112    0.000000
    2.900000    0.000000    0.000029    0.000090
    3.000000    0.000000    0.007040    0.012458
    3.100000    0.000001    0.254231    0.240077
    3.200000    0.000003    1.281947    0.679804
    3.300000    0.000004    1.037293    0.381578
    3.400000    0.000002    0.209066    0.090369
    3.500000    0.000177    0.012290    0.007118
    3.600000    0.013325    0.003805    0.047458
    3.700000    0.136139    0.033054    0.428751
    3.800000    0.196116    0.045101    0.656876
    3.900000    0.194813    0.029154    0.708290
    4.000000    0.656894    0.014617    0.393980
    4.100000    0.650156    0.040753    0.056004
    4.200000    0.286314    0.409861    0.219151
    4.300000    0.069195    0.630461    0.586262
    4.400000    0.030757    0.149139    0.239920
    4.500000    0.038736    0.008481    0.045352
    4.600000    0.354217    0.048600    0.027961
    4.700000    0.724656    0.345944    0.247344
    4.800000    0.255219    0.367525    0.592912
    4.900000    0.306835    0.111661    0.481887
    5.000000    0.733980    0.037249    0.184573
    5.100000    0.332831    0.015898    0.042146
    5.200000    0.068013    0.020821    0.075807
    5.300000    0.090209    0.042670    0.123237
    5.400000    0.168193    0.038020    0.140633
    5.500000    0.186398    0.021872    0.115986
    5.600000    0.223569    0.107757    0.409115
    5.700000    0.606770    0.319666    0.885918
    5.800000    0.670036    0.555318    0.409190
    5.900000    0.304727    0.409206    0.087355
    6.000000    0.428946    0.177544    0.088698
    6.100000    0.546525    0.203736    0.220686
    6.200000    0.310743    0.197766    0.195333
    6.300000    0.205278    0.271331    0.270421
    6.400000    0.407640    0.372229    0.477141
    6.500000    0.367712    0.381526    0.340121
```

### At 300 K, pattern 1, forward

The least gap on the mesh is 2.4515 eV. VASP printed these diagonal components:

```
  frequency dependent IMAGINARY DIELECTRIC FUNCTION (independent particle, no local field effects) density-density
     E(ev)      X         Y         Z
    2.000000    0.000000    0.000000    0.000000
    2.100000    0.000000    0.000003    0.000000
    2.200000    0.000000    0.001247    0.000000
    2.300000    0.000003    0.069739    0.000000
    2.400000    0.000019    0.529747    0.000000
    2.500000    0.000020    0.546410    0.000000
    2.600000    0.000003    0.076529    0.000033
    2.700000    0.000079    0.001501    0.004234
    2.800000    0.001371    0.001075    0.077864
    2.900000    0.003421    0.035678    0.276780
    3.000000    0.001963    0.560250    0.403234
    3.100000    0.003479    1.339722    0.339066
    3.200000    0.013108    0.527491    0.209733
    3.300000    0.025852    0.076138    0.174376
    3.400000    0.053531    0.086746    0.260481
    3.500000    0.076845    0.086778    0.318895
    3.600000    0.200631    0.070521    0.408609
    3.700000    0.353814    0.058808    0.449436
    3.800000    0.342357    0.068738    0.310394
    3.900000    0.289059    0.147954    0.243713
    4.000000    0.395703    0.177169    0.393870
    4.100000    0.349317    0.429438    0.338643
    4.200000    0.172712    0.402837    0.254611
    4.300000    0.213153    0.100857    0.217523
    4.400000    0.429139    0.131854    0.268703
    4.500000    0.404996    0.310552    0.387886
    4.600000    0.394245    0.250647    0.399907
    4.700000    0.424135    0.101622    0.362651
    4.800000    0.410315    0.076457    0.215406
    4.900000    0.372504    0.062910    0.117064
    5.000000    0.235615    0.056192    0.140750
    5.100000    0.203950    0.082281    0.183197
    5.200000    0.306922    0.142696    0.302624
    5.300000    0.368824    0.135044    0.324224
    5.400000    0.356268    0.180371    0.362887
    5.500000    0.387355    0.375196    0.395493
    5.600000    0.445959    0.468386    0.373814
    5.700000    0.499067    0.336097    0.328963
    5.800000    0.452573    0.225000    0.251393
    5.900000    0.423229    0.187554    0.273737
    6.000000    0.380412    0.219434    0.287490
    6.100000    0.374605    0.367417    0.294735
    6.200000    0.416788    0.421933    0.343141
    6.300000    0.424706    0.383838    0.399389
    6.400000    0.415505    0.373197    0.439244
    6.500000    0.473640    0.378224    0.435025
```

### At 300 K, pattern 1, reversed

The least gap on the mesh is 2.4428 eV. VASP printed these diagonal components:

```
  frequency dependent IMAGINARY DIELECTRIC FUNCTION (independent particle, no local field effects) density-density
     E(ev)      X         Y         Z
    2.000000    0.000000    0.000000    0.000000
    2.100000    0.000000    0.000006    0.000000
    2.200000    0.000000    0.002008    0.000000
    2.300000    0.000010    0.094277    0.000003
    2.400000    0.000063    0.600950    0.000017
    2.500000    0.000055    0.520148    0.000014
    2.600000    0.000006    0.061133    0.000002
    2.700000    0.000001    0.000976    0.000071
    2.800000    0.000061    0.000205    0.008954
    2.900000    0.001065    0.025644    0.156851
    3.000000    0.002816    0.472599    0.422353
    3.100000    0.002019    1.328355    0.333409
    3.200000    0.003209    0.667388    0.235890
    3.300000    0.013344    0.089056    0.118529
    3.400000    0.027948    0.076284    0.179753
    3.500000    0.032613    0.087583    0.323580
    3.600000    0.074622    0.053724    0.338630
    3.700000    0.200241    0.052663    0.343095
    3.800000    0.351168    0.052190    0.368968
    3.900000    0.303582    0.062901    0.432194
    4.000000    0.290791    0.175520    0.387018
    4.100000    0.391283    0.346626    0.212422
    4.200000    0.285918    0.475645    0.255457
    4.300000    0.222675    0.200444    0.325906
    4.400000    0.193437    0.063706    0.234178
    4.500000    0.274574    0.189148    0.273277
    4.600000    0.356657    0.344904    0.327594
    4.700000    0.420126    0.172678    0.353547
    4.800000    0.435055    0.086053    0.300578
    4.900000    0.428236    0.068268    0.234179
    5.000000    0.318495    0.060937    0.163636
    5.100000    0.243465    0.055824    0.145343
    5.200000    0.218462    0.063885    0.157678
    5.300000    0.223746    0.101968    0.218688
    5.400000    0.299590    0.142072    0.290617
    5.500000    0.396479    0.221173    0.462767
    5.600000    0.410718    0.333383    0.506089
    5.700000    0.463186    0.364278    0.345126
    5.800000    0.477975    0.299396    0.238207
    5.900000    0.407752    0.262336    0.188807
    6.000000    0.338721    0.247899    0.234068
    6.100000    0.358567    0.250046    0.350701
    6.200000    0.384492    0.328072    0.397915
    6.300000    0.343788    0.347267    0.399077
    6.400000    0.354491    0.315408    0.406556
    6.500000    0.437066    0.317581    0.408508
```

### At 300 K, pattern 2, forward

The least gap on the mesh is 2.3981 eV. VASP printed these diagonal components:

```
  frequency dependent IMAGINARY DIELECTRIC FUNCTION (independent particle, no local field effects) density-density
     E(ev)      X         Y         Z
    2.000000    0.000000    0.000000    0.000000
    2.100000    0.000000    0.000106    0.000000
    2.200000    0.000000    0.014985    0.000003
    2.300000    0.000007    0.288762    0.000066
    2.400000    0.000020    0.755571    0.000173
    2.500000    0.000007    0.268453    0.000061
    2.600000    0.000000    0.012951    0.000003
    2.700000    0.000000    0.000094    0.000065
    2.800000    0.000030    0.003228    0.009486
    2.900000    0.001011    0.157225    0.194661
    3.000000    0.006857    1.066198    0.601340
    3.100000    0.009771    1.087711    0.359143
    3.200000    0.004453    0.213783    0.079232
    3.300000    0.012883    0.055909    0.083692
    3.400000    0.044706    0.133281    0.239294
    3.500000    0.092134    0.129587    0.367742
    3.600000    0.190191    0.112312    0.459134
    3.700000    0.305370    0.078136    0.474383
    3.800000    0.369289    0.056964    0.363478
    3.900000    0.291982    0.167133    0.367605
    4.000000    0.289989    0.249721    0.319284
    4.100000    0.309282    0.406097    0.229033
    4.200000    0.280540    0.324706    0.309375
    4.300000    0.238657    0.133470    0.281023
    4.400000    0.257130    0.099732    0.290789
    4.500000    0.374016    0.302681    0.320718
    4.600000    0.432689    0.283465    0.303970
    4.700000    0.400728    0.119054    0.330919
    4.800000    0.368200    0.072850    0.264567
    4.900000    0.354319    0.060294    0.194368
    5.000000    0.278119    0.064949    0.162054
    5.100000    0.266077    0.089052    0.146202
    5.200000    0.274379    0.105676    0.194918
    5.300000    0.281626    0.139773    0.226551
    5.400000    0.323400    0.198551    0.267831
    5.500000    0.402447    0.240024    0.414968
    5.600000    0.444127    0.333130    0.421931
    5.700000    0.434321    0.342569    0.355856
    5.800000    0.415362    0.295105    0.324989
    5.900000    0.395714    0.265387    0.307252
    6.000000    0.405285    0.286342    0.257166
    6.100000    0.390044    0.313851    0.256857
    6.200000    0.405014    0.359073    0.283924
    6.300000    0.455775    0.391337    0.379780
    6.400000    0.486351    0.338564    0.448602
    6.500000    0.426855    0.332706    0.435441
```

### At 300 K, pattern 2, reversed

The least gap on the mesh is 2.4412 eV. VASP printed these diagonal components:

```
  frequency dependent IMAGINARY DIELECTRIC FUNCTION (independent particle, no local field effects) density-density
     E(ev)      X         Y         Z
    2.000000    0.000000    0.000000    0.000000
    2.100000    0.000000    0.000007    0.000000
    2.200000    0.000000    0.002200    0.000000
    2.300000    0.000001    0.100023    0.000000
    2.400000    0.000008    0.617527    0.000000
    2.500000    0.000007    0.517687    0.000000
    2.600000    0.000001    0.058930    0.000000
    2.700000    0.000000    0.000911    0.000023
    2.800000    0.000004    0.000282    0.003952
    2.900000    0.000212    0.033074    0.095840
    3.000000    0.001806    0.558318    0.376874
    3.100000    0.003954    1.368279    0.444411
    3.200000    0.008029    0.576539    0.303962
    3.300000    0.006232    0.068332    0.098988
    3.400000    0.021708    0.063496    0.129257
    3.500000    0.066343    0.084695    0.244981
    3.600000    0.108289    0.067403    0.304842
    3.700000    0.204578    0.086353    0.485556
    3.800000    0.289716    0.081252    0.489757
    3.900000    0.369027    0.119088    0.475705
    4.000000    0.372359    0.190514    0.334098
    4.100000    0.343379    0.227259    0.160422
    4.200000    0.278005    0.443720    0.251377
    4.300000    0.202113    0.261870    0.285735
    4.400000    0.237973    0.099657    0.255490
    4.500000    0.327219    0.258617    0.332357
    4.600000    0.369455    0.347994    0.346624
    4.700000    0.401610    0.111116    0.376053
    4.800000    0.369106    0.060796    0.296588
    4.900000    0.400225    0.061457    0.167638
    5.000000    0.313015    0.066890    0.123516
    5.100000    0.256894    0.077630    0.145536
    5.200000    0.239951    0.099287    0.188593
    5.300000    0.225233    0.132650    0.231336
    5.400000    0.287536    0.149556    0.338524
    5.500000    0.459216    0.230180    0.458632
    5.600000    0.511944    0.363965    0.385549
    5.700000    0.443185    0.409534    0.312634
    5.800000    0.406548    0.323993    0.274302
    5.900000    0.393358    0.272060    0.248221
    6.000000    0.339722    0.258660    0.252637
    6.100000    0.387446    0.245072    0.304701
    6.200000    0.401413    0.288438    0.378486
    6.300000    0.425406    0.361033    0.395578
    6.400000    0.486145    0.355594    0.394793
    6.500000    0.484368    0.345667    0.419530
```

### The onset and the weight

VASP's data file has the same curves more finely. Averaged over the three directions, over steps of 0.02 eV, and over each pair of arrangements, they are:

```
E (eV), at rest, pattern 1, pattern 2
2.12 0.0000 0.0000 0.0001
2.14 0.0000 0.0000 0.0002
2.16 0.0000 0.0001 0.0005
2.18 0.0000 0.0002 0.0013
2.20 0.0000 0.0006 0.0030
2.22 0.0000 0.0015 0.0064
2.24 0.0000 0.0034 0.0128
2.26 0.0001 0.0074 0.0237
2.28 0.0002 0.0150 0.0408
2.30 0.0006 0.0278 0.0653
2.32 0.0016 0.0477 0.0969
2.34 0.0037 0.0756 0.1338
2.36 0.0079 0.1108 0.1718
2.38 0.0159 0.1501 0.2051
2.40 0.0293 0.1879 0.2279
2.42 0.0501 0.2175 0.2356
2.44 0.0792 0.2326 0.2267
2.46 0.1155 0.2299 0.2030
2.48 0.1556 0.2101 0.1692
2.50 0.1937 0.1774 0.1311
2.52 0.2229 0.1384 0.0945
2.54 0.2370 0.0999 0.0634
2.56 0.2328 0.0666 0.0395
2.58 0.2112 0.0410 0.0228
2.60 0.1771 0.0234 0.0123
2.62 0.1372 0.0123 0.0061
2.64 0.0982 0.0060 0.0028
2.66 0.0650 0.0028 0.0012
2.68 0.0397 0.0015 0.0005
2.70 0.0224 0.0012 0.0002
2.72 0.0117 0.0017 0.0001
2.74 0.0056 0.0031 0.0002
2.76 0.0025 0.0056 0.0005
2.78 0.0010 0.0094 0.0012
2.80 0.0004 0.0151 0.0029
2.82 0.0001 0.0227 0.0066
2.84 0.0000 0.0328 0.0137
2.86 0.0000 0.0458 0.0265
2.88 0.0000 0.0624 0.0480
2.90 0.0000 0.0836 0.0812
2.92 0.0001 0.1111 0.1288
2.94 0.0004 0.1465 0.1914
2.96 0.0011 0.1914 0.2673
2.98 0.0028 0.2466 0.3511
3.00 0.0068 0.3109 0.4346
3.02 0.0149 0.3808 0.5075
3.04 0.0304 0.4494 0.5602
3.06 0.0577 0.5075 0.5851
3.08 0.1016 0.5454 0.5791
3.10 0.1662 0.5558 0.5441
3.12 0.2525 0.5360 0.4861
3.14 0.3567 0.4894 0.4140
3.16 0.4683 0.4238 0.3370
3.18 0.5722 0.3497 0.2633
3.20 0.6514 0.2767 0.1984
3.22 0.6922 0.2123 0.1456
3.24 0.6883 0.1605 0.1056
3.26 0.6427 0.1225 0.0781
3.28 0.5661 0.0975 0.0616
3.30 0.4728 0.0834 0.0548
3.32 0.3765 0.0785 0.0559
3.34 0.2873 0.0808 0.0632
3.36 0.2108 0.0886 0.0750
3.38 0.1487 0.1004 0.0896
3.40 0.1006 0.1141 0.1053
3.42 0.0650 0.1278 0.1207
3.44 0.0399 0.1393 0.1348
3.46 0.0231 0.1474 0.1468
3.48 0.0127 0.1520 0.1565
3.50 0.0067 0.1544 0.1642
3.52 0.0039 0.1565 0.1707
3.54 0.0036 0.1604 0.1773
3.56 0.0058 0.1677 0.1851
3.58 0.0113 0.1783 0.1949
3.60 0.0220 0.1911 0.2072
3.62 0.0399 0.2046 0.2213
3.64 0.0670 0.2170 0.2363
3.66 0.1041 0.2276 0.2507
3.68 0.1496 0.2362 0.2631
3.70 0.1991 0.2429 0.2722
3.72 0.2457 0.2481 0.2776
3.74 0.2821 0.2514 0.2795
3.76 0.3028 0.2527 0.2789
3.78 0.3070 0.2518 0.2769
3.80 0.2991 0.2489 0.2752
3.82 0.2866 0.2452 0.2751
3.84 0.2781 0.2419 0.2777
3.86 0.2792 0.2404 0.2831
3.88 0.2912 0.2419 0.2905
3.90 0.3109 0.2468 0.2983
3.92 0.3328 0.2550 0.3044
3.94 0.3512 0.2659 0.3070
3.96 0.3620 0.2784 0.3055
3.98 0.3631 0.2912 0.3002
4.00 0.3547 0.3033 0.2926
4.02 0.3381 0.3140 0.2847
4.04 0.3161 0.3234 0.2784
4.06 0.2918 0.3317 0.2750
4.08 0.2684 0.3389 0.2753
4.10 0.2494 0.3444 0.2795
4.12 0.2375 0.3470 0.2868
4.14 0.2355 0.3452 0.2961
4.16 0.2456 0.3379 0.3055
4.18 0.2693 0.3251 0.3123
4.20 0.3056 0.3077 0.3142
4.22 0.3500 0.2875 0.3091
4.24 0.3942 0.2663 0.2967
4.26 0.4275 0.2461 0.2781
4.28 0.4404 0.2281 0.2560
4.30 0.4270 0.2137 0.2340
4.32 0.3880 0.2041 0.2154
4.34 0.3300 0.2000 0.2026
4.36 0.2630 0.2018 0.1969
4.38 0.1974 0.2089 0.1986
4.40 0.1408 0.2204 0.2072
4.42 0.0970 0.2350 0.2221
4.44 0.0663 0.2517 0.2424
4.46 0.0466 0.2697 0.2667
4.48 0.0355 0.2883 0.2932
4.50 0.0313 0.3066 0.3190
4.52 0.0338 0.3234 0.3407
4.54 0.0445 0.3369 0.3552
4.56 0.0653 0.3454 0.3607
4.58 0.0983 0.3481 0.3573
4.60 0.1443 0.3454 0.3472
4.62 0.2018 0.3388 0.3335
4.64 0.2666 0.3304 0.3197
4.66 0.3325 0.3217 0.3078
4.68 0.3919 0.3136 0.2982
4.70 0.4382 0.3057 0.2899
4.72 0.4664 0.2974 0.2816
4.74 0.4747 0.2878 0.2721
4.76 0.4643 0.2768 0.2612
4.78 0.4392 0.2652 0.2497
4.80 0.4051 0.2541 0.2388
4.82 0.3687 0.2442 0.2295
4.84 0.3364 0.2359 0.2222
4.86 0.3130 0.2287 0.2166
4.88 0.3012 0.2216 0.2116
4.90 0.3007 0.2138 0.2063
4.92 0.3087 0.2045 0.1998
4.94 0.3203 0.1940 0.1921
4.96 0.3292 0.1828 0.1836
4.98 0.3297 0.1721 0.1753
5.00 0.3177 0.1627 0.1682
5.02 0.2924 0.1555 0.1631
5.04 0.2560 0.1509 0.1604
5.06 0.2132 0.1488 0.1599
5.08 0.1698 0.1494 0.1611
5.10 0.1308 0.1525 0.1636
5.12 0.0995 0.1581 0.1669
5.14 0.0773 0.1660 0.1707
5.16 0.0635 0.1759 0.1748
5.18 0.0567 0.1872 0.1792
5.20 0.0551 0.1986 0.1838
5.22 0.0572 0.2091 0.1884
5.24 0.0618 0.2175 0.1928
5.26 0.0684 0.2232 0.1971
5.28 0.0764 0.2266 0.2014
5.30 0.0854 0.2288 0.2063
5.32 0.0944 0.2313 0.2122
5.34 0.1026 0.2358 0.2199
5.36 0.1091 0.2439 0.2303
5.38 0.1134 0.2560 0.2440
5.40 0.1155 0.2722 0.2611
5.42 0.1157 0.2914 0.2813
5.44 0.1144 0.3125 0.3037
5.46 0.1120 0.3339 0.3266
5.48 0.1094 0.3543 0.3483
5.50 0.1084 0.3729 0.3673
5.52 0.1118 0.3892 0.3830
5.54 0.1237 0.4025 0.3948
5.56 0.1484 0.4128 0.4030
5.58 0.1895 0.4196 0.4080
5.60 0.2478 0.4228 0.4099
5.62 0.3205 0.4224 0.4091
5.64 0.4014 0.4184 0.4057
5.66 0.4815 0.4112 0.3998
5.68 0.5512 0.4013 0.3921
5.70 0.6027 0.3894 0.3830
5.72 0.6314 0.3761 0.3732
5.74 0.6369 0.3623 0.3635
5.76 0.6215 0.3486 0.3546
5.78 0.5892 0.3357 0.3468
5.80 0.5443 0.3242 0.3401
5.82 0.4906 0.3142 0.3344
5.84 0.4318 0.3060 0.3293
5.86 0.3719 0.2994 0.3242
5.88 0.3157 0.2944 0.3190
5.90 0.2679 0.2906 0.3137
5.92 0.2325 0.2877 0.3086
5.94 0.2121 0.2855 0.3044
5.96 0.2067 0.2839 0.3014
5.98 0.2146 0.2835 0.2999
6.00 0.2320 0.2848 0.3001
6.02 0.2550 0.2887 0.3015
6.04 0.2790 0.2957 0.3040
6.06 0.3004 0.3059 0.3074
6.08 0.3159 0.3186 0.3115
6.10 0.3230 0.3327 0.3164
6.12 0.3203 0.3467 0.3220
6.14 0.3076 0.3592 0.3286
6.16 0.2866 0.3695 0.3359
6.18 0.2608 0.3770 0.3440
6.20 0.2349 0.3819 0.3528
6.22 0.2144 0.3846 0.3621
6.24 0.2036 0.3856 0.3719
6.26 0.2056 0.3853 0.3820
6.28 0.2214 0.3843 0.3921
6.30 0.2496 0.3830 0.4014
6.32 0.2867 0.3818 0.4092
6.34 0.3277 0.3810 0.4149
6.36 0.3668 0.3811 0.4181
6.38 0.3984 0.3820 0.4191
6.40 0.4181 0.3841 0.4183
6.42 0.4242 0.3873 0.4166
6.44 0.4175 0.3914 0.4146
6.46 0.4016 0.3965 0.4125
6.48 0.3817 0.4022 0.4102
6.50 0.3635 0.4083 0.4074
6.52 0.3511 0.4144 0.4038
```

Each is summed from zero, a row standing for 0.01 eV on either side, and the table gives the photon energy by which the area reaches each value. Areas are used since the mesh leaves spikes in the curve itself.

| Area under ε₂ from zero (eV) | Reached at rest by (eV) | At 300 K, pattern 1 (eV) | At 300 K, pattern 2 (eV) | Shift (meV) |
| --- | --- | --- | --- | --- |
| 0.01 | 2.494 | 2.396 | 2.363 | −115 ± 16 |
| 0.03 | 2.585 | 2.488 | 2.455 | −113 ± 16 |
| 0.1 | 3.216 | 3.080 | 3.056 | −148 ± 12 |
| 0.3 | 4.047 | 3.970 | 3.925 | −99 ± 23 |

The area in each window, in eV, shows how the motion changes the absorption there.

| Window (eV) | At rest | At 300 K |
| --- | --- | --- |
| 2.0 to 2.5 | 0.0111 | 0.0350 ± 0.0028 |
| 2.5 to 3.0 | 0.0314 | 0.0326 ± 0.0003 |
| 3.0 to 3.5 | 0.1401 | 0.1262 ± 0.0028 |
| 3.5 to 4.0 | 0.1016 | 0.1221 ± 0.0067 |
| 4.0 to 4.5 | 0.1311 | 0.1357 ± 0.0031 |
| 4.5 to 5.0 | 0.1470 | 0.1352 ± 0.0013 |
| 5.0 to 5.5 | 0.0593 | 0.1091 ± 0.0018 |
| 5.5 to 6.0 | 0.1823 | 0.1775 ± 0.0012 |
| 6.0 to 6.5 | 0.1540 | 0.1835 ± 0.0009 |

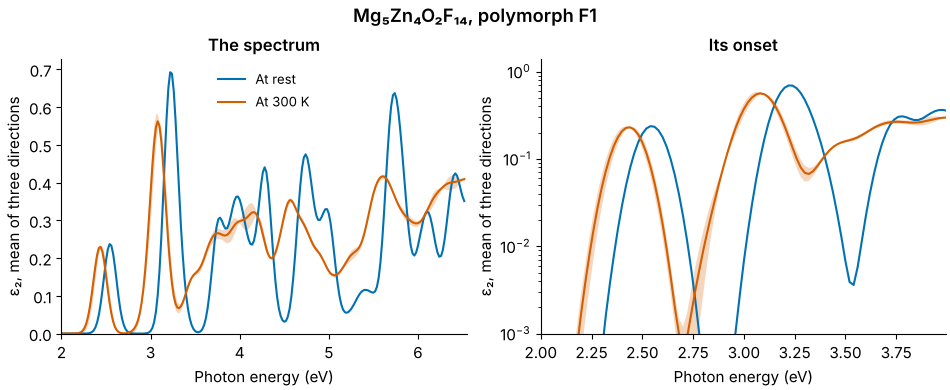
The imaginary part of the permittivity in a supercell of 150 atoms, at rest and displaced as at 300 K, on a linear and a logarithmic scale. The shading spans the two pairs of arrangements. Both curves have the same Gaussian smearing of 0.1 eV.

### Limits

The mesh's least gap at rest is 2.55 eV, against 2.54 eV at the wave vectors where the gap's shift is followed. A mesh this coarse can leave false peaks in either curve, and no finer one was tried.

The smallest areas can follow the smearing's tail and each arrangement's outermost levels, whose least gaps on the mesh are 2.45, 2.44, 2.40 and 2.44 eV. Those depend on the supercell's size, so these shifts aren't the gap's.

Electrons and holes don't interact, the gap is that of r²SCAN+rVV10, and spin–orbit coupling, thermal expansion and polar waves longer than the supercell are left out.

The bars are half the difference between two pairs of arrangements, and at least one in the last digit. They cover sampling alone, and two pairs can agree by chance.

These arrangements are among those used for the gap against temperature, so agreement with its shifts is no independent check.

The displacements are those of PET-MAD's harmonic phonons, and DFT's restoring work on them is 1.03 times the harmonic one.

### Wall time and hardware

VASP, r²SCAN+rVV10, self-consistent density and optical spectrum of a supercell of 150 atoms: a median of 101 min of wall time each (49 to 125 over 5 runs, to the nearest minute), on 60 virtual x86-64 CPUs of shared hosts, with one rank on each or on every other one

Further known sources of error: the mesh of k-points or wave vectors.
